# The statistical mechanics of Na2Li3In2Cu3Ag2Sn4S2O12

The nominal charges in Na2Li3In2Cu3Ag2Sn4S2O12 are Na +1, Li +1, In +1, Cu +1, Ag +1, Sn +4, S -2 and O -2. This works out the orderings within each of its polymorphs, which polymorph is lowest at each temperature, and whether it would split into other compounds. These energies come from a learned interatomic potential, not from DFT, and are for static structures at zero pressure. Heights are in meV per atom above the lowest state that the search found. A structure is given by its space group, its conventional cell in Å and degrees, and one atom of each site, with its Wyckoff position and fractional coordinates. Wave vectors and meshes refer to the primitive cell that was calculated, which isn't always the one printed. An atom's neighbours are those within 1.2 times the distance of its nearest, with each distance scaled by the two atoms' covalent radii, and any within the sum of those radii.

## Exchanges

The energy in eV to exchange two atoms and relax, from the cheapest to the dearest exchange tried:
In S2, in a cell of 60 atoms: Li with Na, 0.57 to 0.90; Li with Cu, 0.93 to 1.30; Li with Ag, 1.11 to 2.08; Li with In, 0.71 to 1.65; Li with Sn, 2.49 to 4.15; O with S, 1.83 to 2.89; Na with Cu, 1.05 to 1.60; Na with Ag, 0.92 to 1.41; Na with In, 1.03 to 1.92; Na with Sn, 2.45 to 4.38; Cu with Ag, 0.21 to 0.55; Cu with In, 0.32 to 1.61; Cu with Sn, 3.11 to 4.15; Ag with In, 0.45 to 1.51; Ag with Sn, 2.86 to 6.05; In with Sn, 0.77 to 1.31.
In S3, in a cell of 60 atoms: Li with Na, 0.66 to 0.93; Li with Cu, 0.67 to 1.44; Li with Ag, 1.28 to 2.09; Li with In, 0.79 to 2.03; Li with Sn, 2.62 to 4.12; O with S, 1.68 to 2.75; Na with Cu, 0.98 to 1.66; Na with Ag, 0.84 to 1.68; Na with In, 1.04 to 2.44; Na with Sn, 1.89 to 3.67; Cu with Ag, -0.20 to 0.50; Cu with In, 0.31 to 1.79; Cu with Sn, 2.54 to 4.15; Ag with In, 0.42 to 1.75; Ag with Sn, 3.43 to 5.87; In with Sn, 0.57 to 1.42.
In S4, in a cell of 60 atoms: Li with Na, 0.66 to 0.84; Li with Cu, 0.62 to 1.30; Li with Ag, 1.30 to 2.29; Li with In, 0.88 to 2.78; Li with Sn, 2.58 to 4.22; O with S, 1.54 to 2.79; Na with Cu, 0.69 to 1.84; Na with Ag, 0.96 to 1.64; Na with In, 0.71 to 2.37; Na with Sn, 2.42 to 5.66; Cu with Ag, -0.21 to 0.46; Cu with In, 0.29 to 2.35; Cu with Sn, 2.50 to 4.67; Ag with In, 0.07 to 3.03; Ag with Sn, 3.51 to 6.92; In with Sn, 0.70 to 1.56.
In S5, in a cell of 60 atoms: Li with Na, 0.76 to 0.93; Li with Cu, 0.66 to 1.21; Li with Ag, 0.88 to 2.11; Li with In, 0.56 to 1.96; Li with Sn, 2.93 to 4.04; O with S, 1.65 to 2.57; Na with Cu, 1.17 to 1.73; Na with Ag, 0.83 to 1.56; Na with In, 0.95 to 1.91; Na with Sn, 2.02 to 4.29; Cu with Ag, -0.21 to 0.53; Cu with In, 0.33 to 1.87; Cu with Sn, 2.29 to 4.06; Ag with In, 0.48 to 1.37; Ag with Sn, 3.04 to 5.83; In with Sn, 0.63 to 1.36.
In S8, in a cell of 60 atoms: Li with Na, 0.64 to 0.93; Li with Cu, 1.02 to 1.49; Li with Ag, 1.13 to 2.15; Li with In, 0.66 to 1.59; Li with Sn, 2.79 to 4.04; O with S, 1.53 to 2.72; Na with Cu, 1.04 to 1.86; Na with Ag, 1.05 to 1.66; Na with In, 0.79 to 1.73; Na with Sn, 2.01 to 4.06; Cu with Ag, 0.00 to 0.51; Cu with In, 0.28 to 1.51; Cu with Sn, 2.89 to 4.21; Ag with In, 0.17 to 1.53; Ag with Sn, 3.46 to 5.70; In with Sn, 0.67 to 1.45.
In S9, in a cell of 60 atoms: Li with Na, 0.71 to 0.92; Li with Cu, 0.92 to 1.37; Li with Ag, 0.44 to 2.26; Li with In, 0.71 to 2.02; Li with Sn, 1.83 to 4.36; O with S, 1.69 to 2.45; Na with Cu, 1.02 to 2.04; Na with Ag, 0.97 to 1.59; Na with In, 1.04 to 2.41; Na with Sn, 2.33 to 4.03; Cu with Ag, -0.26 to 0.49; Cu with In, 0.16 to 2.09; Cu with Sn, 2.69 to 4.48; Ag with In, 0.13 to 2.68; Ag with Sn, 3.26 to 5.30; In with Sn, 0.98 to 1.66.
In S10, in a cell of 60 atoms: Li with Na, 0.61 to 0.87; Li with Cu, 0.77 to 1.36; Li with Ag, 1.11 to 2.33; Li with In, 0.76 to 2.76; Li with Sn, 1.92 to 5.23; O with S, 1.53 to 2.77; Na with Cu, 0.79 to 1.89; Na with Ag, 0.97 to 1.73; Na with In, 0.95 to 2.54; Na with Sn, 1.85 to 4.28; Cu with Ag, 0.02 to 0.51; Cu with In, 0.18 to 2.28; Cu with Sn, 2.68 to 4.67; Ag with In, 0.15 to 2.16; Ag with Sn, 3.15 to 6.57; In with Sn, 0.79 to 1.70.
In S14, in a cell of 60 atoms: Li with Na, 0.67 to 0.86; Li with Cu, 0.81 to 1.41; Li with Ag, 1.07 to 2.23; Li with In, 0.87 to 2.53; Li with Sn, 1.00 to 4.65; O with S, 1.53 to 2.37; Na with Cu, 0.98 to 1.90; Na with Ag, 1.01 to 1.76; Na with In, 0.73 to 1.96; Na with Sn, 2.38 to 4.69; Cu with Ag, 0.03 to 0.50; Cu with In, 0.29 to 2.03; Cu with Sn, 2.77 to 4.76; Ag with In, 0.48 to 2.99; Ag with Sn, 3.27 to 6.82; In with Sn, 1.01 to 1.74.
In S15, in a cell of 60 atoms: Li with Na, 0.07 to 0.63; Li with Cu, -0.32 to 1.90; Li with Ag, 0.83 to 2.82; Li with In, 1.24 to 2.46; Li with Sn, 1.41 to 3.43; O with S, 1.67 to 2.26; Na with Cu, 0.13 to 1.39; Na with Ag, 0.44 to 1.47; Na with In, 0.86 to 2.45; Na with Sn, 2.03 to 5.01; Cu with Ag, 0.07 to 0.56; Cu with In, 1.40 to 2.36; Cu with Sn, 3.41 to 4.45; Ag with In, 1.35 to 3.31; Ag with Sn, 5.56 to 7.26; In with Sn, 0.29 to 0.96.
In S16, in a cell of 60 atoms: Li with Na, 0.32 to 0.97; Li with Cu, 0.71 to 1.44; Li with Ag, 1.13 to 2.10; Li with In, 0.64 to 1.73; Li with Sn, 2.02 to 3.72; O with S, 1.47 to 2.62; Na with Cu, 0.93 to 1.59; Na with Ag, 0.93 to 1.70; Na with In, 1.00 to 1.80; Na with Sn, 2.02 to 4.15; Cu with Ag, 0.29 to 0.52; Cu with In, 0.25 to 1.57; Cu with Sn, 2.90 to 3.84; Ag with In, 0.45 to 1.44; Ag with Sn, 2.87 to 5.76; In with Sn, 0.67 to 1.42.
In S17, in a cell of 60 atoms: Li with Na, 0.60 to 0.90; Li with Cu, 1.06 to 1.31; Li with Ag, 0.58 to 2.03; Li with In, 0.76 to 1.82; Li with Sn, 2.64 to 4.12; O with S, 1.86 to 2.58; Na with Cu, 1.10 to 1.81; Na with Ag, 0.76 to 1.68; Na with In, 0.64 to 2.09; Na with Sn, 2.39 to 4.31; Cu with Ag, -0.11 to 0.45; Cu with In, 0.32 to 1.53; Cu with Sn, 2.56 to 4.12; Ag with In, 0.37 to 1.46; Ag with Sn, 3.12 to 6.17; In with Sn, 0.59 to 1.40.
In S19, in a cell of 60 atoms: Li with Na, 0.67 to 0.88; Li with Cu, 0.72 to 1.36; Li with Ag, 0.98 to 1.98; Li with In, 1.17 to 2.60; Li with Sn, 1.15 to 5.15; O with S, 1.69 to 2.72; Na with Cu, 0.78 to 1.80; Na with Ag, 0.24 to 1.41; Na with In, 1.12 to 2.28; Na with Sn, 2.47 to 4.70; Cu with Ag, -0.12 to 0.45; Cu with In, 0.41 to 1.83; Cu with Sn, 2.63 to 4.53; Ag with In, 0.04 to 2.87; Ag with Sn, 3.15 to 6.70; In with Sn, 0.75 to 1.76.
In S3812, in a cell of 60 atoms: Li with Na, -1.21 to -0.70; Li with Cu, -0.15 to 1.16; Li with Ag, -0.91 to 0.39; Li with In, -0.76 to 1.49; Li with Sn, -1.81 to 4.66; O with S, -1.10 to 0.28; Na with Cu, -0.99 to 0.87; Na with Ag, -0.46 to 0.54; Na with In, -2.23 to -0.33; Na with Sn, -2.90 to 0.75; Cu with Ag, -0.77 to -0.08; Cu with In, -0.13 to 1.36; Cu with Sn, -0.24 to 3.76; Ag with In, -0.81 to 0.64; Ag with Sn, -2.09 to 4.20; In with Sn, -0.74 to 1.22.

## Framework F1

Framework F1 was taken from state S2. In its cell of 60 atoms, Li, Na, Cu and In share sites, which gives 8147739600 arrangements. With the shared sites taken as alike it has space group P1, and 2 symmetry operations map the cell on itself. 2247 distinct ones were relaxed. A lattice cluster expansion proposed most of them, by importance sampling, but every energy is the potential's own. In 1895 the atoms left the framework as they relaxed. Most random orderings don't keep this framework.

At 300 K, kT = 0.02585 eV. For F1, the 10 largest terms g exp(−ΔE/kT), with ΔE in eV for the cell of 60 atoms above its lowest ordering, and g the number of arrangements that an ordering stands for:
1 × exp(−0.0000/0.02585) = 1
2 × exp(−0.3190/0.02585) = 8.765e-06
2 × exp(−0.3319/0.02585) = 5.321e-06
2 × exp(−0.3892/0.02585) = 5.8e-07
2 × exp(−0.5202/0.02585) = 3.648e-09
1 × exp(−0.5194/0.02585) = 1.884e-09
2 × exp(−0.5629/0.02585) = 6.989e-10
2 × exp(−0.5660/0.02585) = 6.208e-10
2 × exp(−0.5695/0.02585) = 5.427e-10
1 × exp(−0.5603/0.02585) = 3.87e-10
The other 2237 orderings add 6.563e-10.
Z = 1, so F = −kT ln Z = 0.0000 eV for the cell, or 0.00 meV/atom. The mean ΔE is 0.0000 eV, so S = ln Z + ⟨ΔE⟩/kT = 0.000 + 0.000 = 0.000 k for the cell, against ln 8147739600 = 22.821 k for a random arrangement.

At 900 K, kT = 0.07756 eV. For F1, the 10 largest terms g exp(−ΔE/kT), with ΔE in eV for the cell of 60 atoms above its lowest ordering, and g the number of arrangements that an ordering stands for:
1 × exp(−0.0000/0.07756) = 1
2 × exp(−0.3190/0.07756) = 0.03273
2 × exp(−0.3319/0.07756) = 0.02771
2 × exp(−0.3892/0.07756) = 0.01324
2 × exp(−0.5202/0.07756) = 0.002444
2 × exp(−0.5629/0.07756) = 0.001409
2 × exp(−0.5660/0.07756) = 0.001354
2 × exp(−0.5695/0.07756) = 0.001295
1 × exp(−0.5194/0.07756) = 0.001235
2 × exp(−0.5844/0.07756) = 0.001068
The other 2237 orderings add 0.005366.
Z = 1.088, so F = −kT ln Z = -0.0065 eV for the cell, or -0.11 meV/atom. The mean ΔE is 0.0307 eV, so S = ln Z + ⟨ΔE⟩/kT = 0.084 + 0.396 = 0.480 k for the cell, against ln 8147739600 = 22.821 k for a random arrangement.

For F1 against temperature: the mean energy and the free energy of the arrangements (meV/atom above the lowest state, without vibrations), their entropy and heat capacity (k per atom), the lowest ordering's share, and the Warren–Cowley parameters of nearest shared sites (Li-Na, Li-Cu, Li-In, Na-Cu, Na-In, Cu-In), which are negative where unlike neighbours are commoner than by chance. Where the atoms' sizes differ much, that shell can miss the longer bonds, and since the parameters are normalised by the overall composition they can then pass their usual bounds. An ordering's symmetry copies count as arrangements here. A random arrangement's entropy is 0.380 k per atom.
100 K: E +0.5, F +0.5, S 0.000, C 0.000, lowest 100%, α 1.00 0.31 1.00 1.00 1.00 -1.08
200 K: E +0.5, F +0.5, S 0.000, C 0.000, lowest 100%, α 1.00 0.31 1.00 1.00 1.00 -1.08
300 K: E +0.5, F +0.5, S 0.000, C 0.000, lowest 100%, α 1.00 0.31 1.00 1.00 1.00 -1.08
450 K: E +0.5, F +0.5, S 0.000, C 0.001, lowest 100%, α 1.00 0.31 1.00 1.00 1.00 -1.08
600 K: E +0.6, F +0.5, S 0.001, C 0.006, lowest 99%, α 1.00 0.31 1.00 1.00 1.00 -1.09
750 K: E +0.7, F +0.5, S 0.004, C 0.017, lowest 97%, α 1.00 0.30 0.99 1.00 1.00 -1.10
900 K: E +1.0, F +0.4, S 0.008, C 0.033, lowest 92%, α 1.00 0.30 0.98 1.00 1.00 -1.12; 1.5% has left the framework
1050 K: E +1.6, F +0.3, S 0.014, C 0.053, lowest 85%, α 1.00 0.30 0.95 1.00 1.00 -1.15; 3.1% has left the framework
1200 K: E +2.4, F 0.0, S 0.023, C 0.077, lowest 75%, α 1.00 0.29 0.93 1.00 1.00 -1.18; 5.1% has left the framework; 1.1% rests on samples worth 20 independent ones
1500 K: E +5.2, F -0.8, S 0.046, C 0.136, lowest 53%, α 0.99 0.28 0.85 0.99 1.00 -1.25; 9.1% has left the framework; 6.9% rests on samples worth 30 independent ones
1800 K: E +9.4, F -2.4, S 0.077, C 0.193, lowest 32%, α 0.97 0.28 0.78 0.98 0.99 -1.33; 11% has left the framework; 21% rests on samples worth 42 independent ones

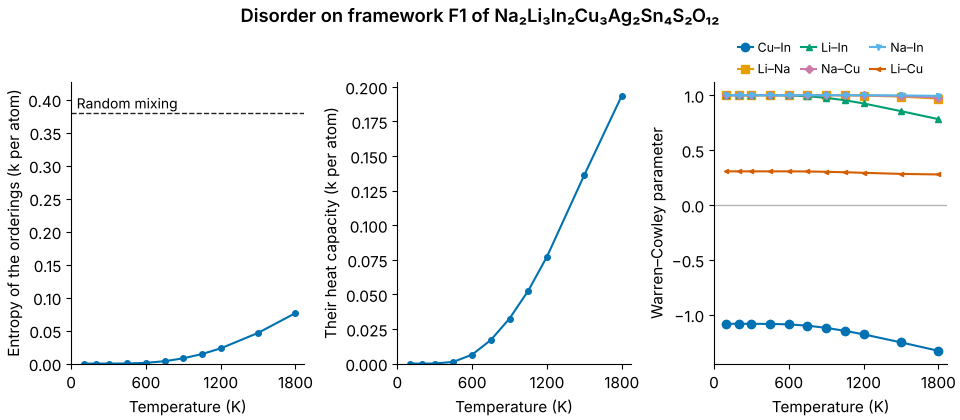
The orderings of framework F1 in equilibrium, without vibrations. Their entropy is 0.000 k per atom at 300 K and 0.008 at 900 K, against 0.380 for random mixing. A negative Warren–Cowley parameter means that unlike neighbours are commoner than by chance.

The lowest ordering of F1:
P1; a 5.352, b 8.993, c 9.339, α 110.5, β 90.2, γ 91.6
Na 0.357 0.561 0.861
Na 0.819 0.887 0.125
Li 0.849 0.077 0.535
Li 0.847 0.399 0.673
Li 0.321 0.060 0.045
In 0.463 0.815 0.468
In 0.343 0.449 0.159
Cu 0.695 0.606 0.552
Cu 0.522 0.842 0.757
Cu 0.022 0.853 0.683
Ag 0.207 0.589 0.562
Ag 0.934 0.725 0.369
Sn 0.338 0.202 0.751
Sn 0.832 0.216 0.925
Sn 0.837 0.241 0.267
Sn 0.341 0.215 0.422
S 0.290 0.727 0.189
S 0.835 0.699 0.810
O 0.004 0.082 0.724
O 0.479 0.071 0.537
O 0.503 0.074 0.869
O 0.165 0.349 0.948
O 0.206 0.343 0.634
O 0.652 0.339 0.814
O 0.518 0.101 0.226
O 0.978 0.107 0.060
O 0.009 0.098 0.363
O 0.174 0.373 0.323
O 0.702 0.369 0.138
O 0.665 0.365 0.468
Na has 6 S/O at 2.40–3.30 Å; Li has 3 or 4 S/O at 1.89–2.56 Å; In has 2 or 4 S/O at 2.06–2.60 Å; Cu has 2 S/O at 1.97–2.37 Å; Ag has 1 or 3 S/O at 2.40–2.98 Å; Sn has 6 O at 2.01–2.15 Å; Cu–Ag contacts of 2.48–2.62 Å.
Volume 14.03 Å³/atom. Energy +0.5 meV/atom.

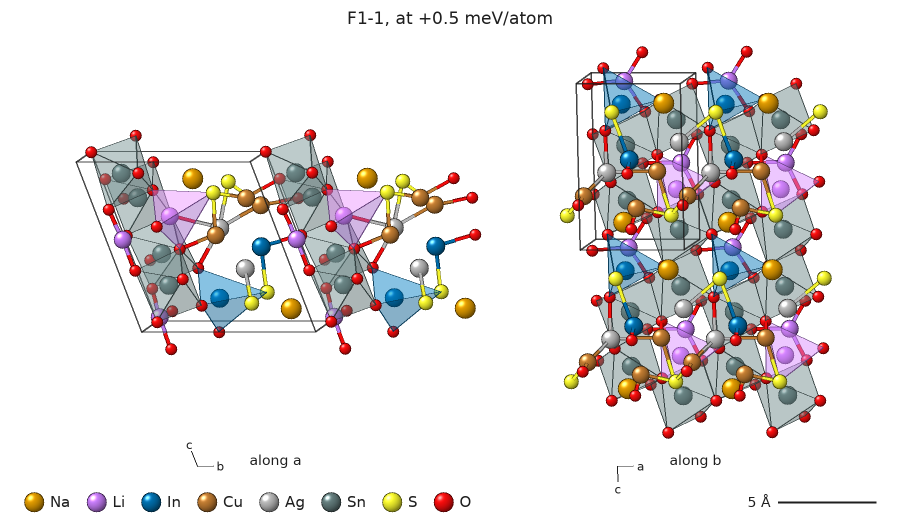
F1-1, at +0.5 meV/atom, seen along a (left) and along b (right), with its conventional cell outlined. Polyhedra are drawn round Li, In and Sn where four to nine neighbours enclose it, and the bonds of Na are left out.

The special quasirandom structure of F1, relaxed:
P1; a 10.274, b 10.503, c 10.670, α 110.5, β 98.5, γ 117.9
Na 0.922 0.831 0.406
Na 0.898 0.827 0.067
Na 0.648 0.519 0.733
Na 0.031 0.409 0.630
Li 0.641 0.767 0.577
Li 0.920 0.429 0.404
Li 0.401 0.349 0.880
Li 0.899 0.402 0.937
Li 0.511 0.421 0.413
Li 0.620 0.837 0.097
In 0.486 0.938 0.609
In 0.210 0.214 0.074
In 0.216 0.200 0.570
In 0.667 0.467 0.141
Cu 0.403 0.129 0.638
Cu 0.437 0.101 0.890
Cu 0.910 0.804 0.702
Cu 0.129 0.791 0.836
Cu 0.062 0.534 0.219
Cu 0.412 0.916 0.147
Ag 0.181 0.844 0.618
Ag 0.227 0.898 0.379
Ag 0.523 0.155 0.427
Ag 0.624 0.222 0.199
Sn 0.444 0.665 0.774
Sn 0.770 0.999 0.929
Sn 0.463 0.647 0.263
Sn 0.281 0.492 0.445
Sn 0.940 0.160 0.762
Sn 0.264 0.501 0.945
Sn 0.941 0.162 0.263
Sn 0.760 0.002 0.422
S 0.967 0.662 0.166
S 0.607 0.313 0.861
S 0.306 0.020 0.029
S 0.931 0.606 0.627
O 0.335 0.438 0.771
O 0.493 0.558 0.586
O 0.670 0.765 0.906
O 0.386 0.722 0.955
O 0.247 0.592 0.623
O 0.550 0.892 0.781
O 0.363 0.419 0.276
O 0.489 0.533 0.078
O 0.161 0.256 0.408
O 0.061 0.406 0.312
O 0.243 0.554 0.135
O 0.410 0.707 0.444
O 0.841 0.938 0.755
O 0.984 0.105 0.578
O 0.177 0.251 0.896
O 0.871 0.211 0.929
O 0.719 0.065 0.608
O 0.039 0.404 0.829
O 0.847 0.945 0.264
O 0.991 0.079 0.081
O 0.686 0.768 0.404
O 0.540 0.869 0.265
O 0.729 0.071 0.112
O 0.845 0.219 0.413
Na has 4 S/O at 2.12–3.12 Å (uncounted ones from 2.83); Li has 2 to 5 S/O at 1.86–2.63 Å (uncounted ones from 2.67); In has 3 or 4 S/O at 2.06–2.69 Å; Cu has 1 to 3 S/O at 1.81–2.37 Å; Ag has 1 to 6 S/O at 2.33–4.12 Å (uncounted ones from 3.00); Sn has 6 O at 1.97–2.33 Å; Cu–Ag contacts of 2.55 Å; In–Cu contacts of 2.46–2.47 Å; In–Ag contacts of 2.70 Å.
Volume 14.72 Å³/atom. Energy +68.8 meV/atom.

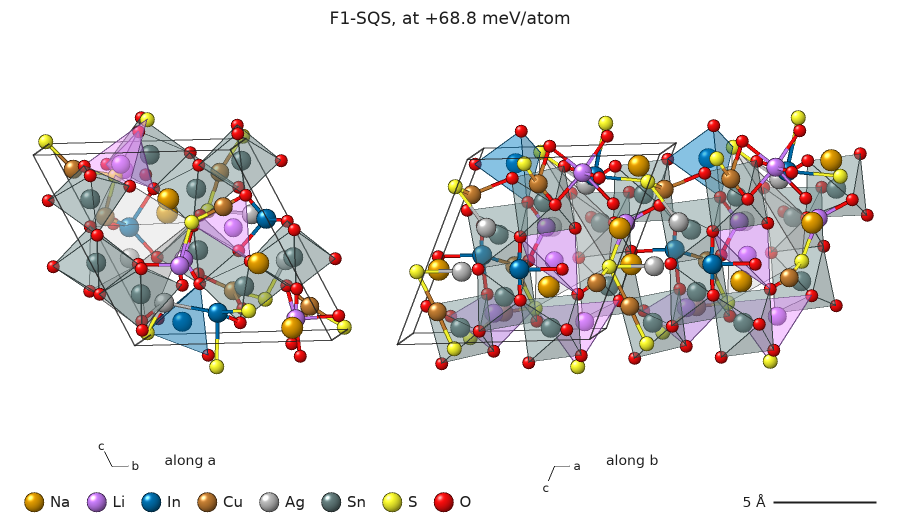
F1-SQS, at +68.8 meV/atom, seen along a (left) and along b (right), with its conventional cell outlined. Polyhedra are drawn round Li, In, Ag and Sn where four to nine neighbours enclose it, and the bonds of Na are left out.

## Competing phases

903 phases of these elements were relaxed in the same potential. They are known or predicted structures, some with an element swapped. The lowest mixture of them with the composition Na2Li3In2Cu3Ag2Sn4S2O12, by shares of the atoms, with formation energies in eV per atom:
0.0833 of In2O3 (Ia-3), -1.8828
0.1500 of SnO2 (P42/mnm), -1.9610
0.1333 of InCuS2 (I-42d), -0.6505
0.2333 of Li2SnO3 (C2/c), -2.1496
0.0667 of Cu (Fm-3m), 0.0000
0.0667 of Ag (Fm-3m), 0.0000
0.2667 of Na3LiSn2O6 (C2/m), -2.0360
The mixture's formation energy is -1.5823 and that of the lowest state of Na2Li3In2Cu3Ag2Sn4S2O12 is -1.4312 eV per atom, so the crystal lies 151.1 meV/atom above the mixture at 0 K, without zero-point energy. At 0 K in this potential, Na2Li3In2Cu3Ag2Sn4S2O12 is unstable against decomposition into In2O3, SnO2, InCuS2, Li2SnO3, Cu, Ag and Na3LiSn2O6. A competing phase that the list lacks would raise that height.

Other phases, with the space group that each started in, its formation energy in eV per atom and its height in meV per atom above that mixture's plane, which isn't unique, as the mixture has fewer phases than elements:
Na2SO4 (Fddd) -2.044, 0
NaInSnO4 (Pmc21) -1.949, 0
Ag (P63/mmc) 0.001, +2
NaCu5S3 (P6322) -0.467, +2
Cu (P63/mmc) 0.003, +3
Li2SnO3 (C2/c) -2.145, +4
InCuS2 (Pna21) -0.646, +4
Ag (P63/mmc) 0.004, +4
Na2SO4 (Cmcm) -2.039, +5
Na2SO4 (Pnma) -2.037, +7
Cu (P63/mmc) 0.008, +8
NaLiSnO3 (C2/m) -2.065, +9
SnO2 (Pbcn) -1.950, +11
NaInS2 (R-3m) -1.094, +12
Na2SnO3 (C2/c) -1.986, +13
Na2SnO3 (C2/m) -1.986, +13
Na2SnO3 (Fddd) -1.982, +16
In15SnO24 (R-3) -1.865, +17
NaLiSO4 (P31c) -2.092, +17
In2O3 (R-3c) -1.865, +17
In15SnO24 (C2) -1.863, +19
Cu2S (P21/c) -0.243, +24
Cu2S (P43212) -0.239, +27
In2O3 (Pbca) -1.855, +28
NaInO2 (R-3m) -1.912, +28
Cu2S (Cmcm) -0.238, +28
Cu2S (P21/c) -0.238, +28
Na2Cu4S3 (C2/m) -0.640, +31
LiInSnO4 (Imma) -1.982, +32
Na7Cu12S10 (P2/m) -0.679, +36
Li2SO4 (P21/c) -2.134, +40
In4Sn3O12 (P-1) -1.879, +40
Cu7S4 (Pnma) -0.250, +41
In4Sn3O12 (P1) -1.879, +41
Na4Sn3O8 (P4132) -1.948, +43
Na3Cu4S4 (Pbam) -0.738, +48
NaInS2 (Pna21) -1.055, +50
LiInO2 (I41/amd) -2.001, +53
LiInO2 (I41md) -2.001, +53
Na3Cu8S6 (C2/m) -0.549, +54
In2CuAgS4 (I-4) -0.596, +55
NaCuS (P63/mmc) -0.814, +59
NaCuS (Pnma) -0.810, +62
Li6Sn2O7 (P-1) -2.125, +62
Cu3S2 (P-421m) -0.250, +70
Na3In3SnS8 (R-3m) -0.984, +70
LiInO2 (R-3m) -1.982, +71
Li2SO4 (Cmcm) -2.098, +76
LiInS2 (Pna21) -1.143, +76
NaIn3S5 (Pbam) -0.904, +77
LiInS2 (I-42d) -1.142, +77
InAg8 (I4/mmm) -0.031, +80
InCu2S3 (Fdd2) -0.485, +82
In5CuS8 (F-43m) -0.733, +82
NaCu2S2 (P-3m1) -0.601, +82
Na3InS3 (C2/c) -1.182, +83
InAg7 (Fm-3m) -0.039, +87
LiIn2AgS4 (I-4) -0.847, +88
Cu4SnS4 (P21/c) -0.370, +90
Cu4SnS4 (Pnma) -0.367, +93
In10CuAgS16 (P-4m2) -0.722, +94
NaCu4S4 (P-3m1) -0.461, +96
Na6CuS4O16 (P21/c) -1.889, +96
Na4Cu2S3 (I41/a) -0.978, +97
Na6S2O9 (Fm-3m) -1.945, +97
NaIn10CuS16 (P-4m2) -0.783, +98
InAgS2 (I-42d) -0.553, +98
Na2In2SnS6 (C2/m) -0.936, +99
InAgS2 (Pna21) -0.551, +99
In2Ag13 (P-1) -0.033, +101
InCuO2 (P63/mmc) -1.383, +102
InCuO2 (R-3m) -1.383, +102
Cu5Sn2S7 (C2) -0.432, +103
Cu3SnS4 (I-42m) -0.414, +103
CuAgS (Pnma) -0.163, +104
LiIn5S8 (F-43m) -0.874, +104
Na5InS4 (P21/m) -1.226, +104
CuAgS (Cmcm) -0.162, +104
InAg14Sn (P4/mmm) -0.017, +105
Na4SnS4 (P-421c) -1.163, +106
In2Cu5S7 (C2) -0.436, +107
In5AgS8 (F-43m) -0.707, +108
Cu5Sn2S7 (Cc) -0.424, +110
Cu2SnS3 (Cc) -0.446, +111
Cu2SnS3 (Imm2) -0.445, +112
Li4SnO4 (Cmcm) -2.099, +113
Cu2SnS3 (Fdd2) -0.444, +113
LiCu19 (P-1) 0.000, +113
In5CuS8 (C2) -0.700, +115
InAg5 (C2/m) -0.052, +116
Cu14Sn3S16 (P-43n) -0.357, +116
In5CuS8 (P-42m) -0.699, +117
NaIn5S8 (F-43m) -0.825, +120
NaIn5S8 (C2/m) -0.825, +121
Na2SnS3 (C2/c) -1.043, +121
InCu3S4 (I-42m) -0.400, +125
LiAg15 (P-6m2) -0.017, +125
Li7Cu12S10 (P2/m) -0.699, +125
Na6Sn2S7 (C2/c) -1.101, +126
InCuSnS4 (Imma) -0.608, +127
LiCuS (Imm2) -0.894, +130
In2S3 (I41/amd) -0.751, +130
Cu8SnS8 (P-4m2) -0.301, +131
Na2In2S3 (C2/m) -1.017, +132
InCu3S4 (Pmn21) -0.391, +134
LiCuS (Fdd2) -0.890, +134
LiCuS (Fddd) -0.890, +134
InAgS2 (R-3m) -0.517, +134
LiCuS (Cc) -0.890, +134
LiCu4S4 (P-3m1) -0.469, +139
InAg4 (I4/m) -0.059, +142
LiCu15 (P4/mmm) 0.000, +142
NaInSnS4 (P2/m) -0.853, +142
Na3LiSn2S6 (C2/m) -1.059, +142
CuS (Cmcm) -0.254, +145
CuAg3S2 (I41/a) -0.121, +145
CuS (P63/mmc) -0.254, +145
CuAg3S2 (I41/amd) -0.121, +145
Li8SnO6 (R-3) -2.116, +146
In3Ag13 (Amm2) -0.042, +147
In2S3 (R-3c) -0.734, +148
LiCu15 (P-6m2) 0.006, +148
NaAg3S2 (Fd-3m) -0.421, +149
In2S3 (P61) -0.732, +150
Cu5S4 (I-42m) -0.202, +153
In3CuAg12 (P4/mmm) -0.030, +158
In11S16 (P-4m2) -0.724, +158
LiCu2S2 (P-3m1) -0.615, +159
In2CuAgSn2S8 (Imm2) -0.575, +160
Li3Cu4S4 (Pbam) -0.750, +161
NaCu3S3 (R-3) -0.440, +162
In3Ag10 (P63/m) -0.068, +164
LiInAg14 (Amm2) -0.040, +165
NaAgS (Fddd) -0.705, +167
Na4Ag2S3 (I41/a) -0.907, +168
NaAg5S3 (P-62c) -0.299, +169
Na3AgS2 (Ibam) -1.006, +169
Cu10Sn3 (P63/m) -0.049, +170
Cu6S5 (Cm) -0.192, +171
Na2S2O3 (P21/c) -1.635, +171
Li3InO3 (P-31c) -2.003, +172
Na2Cu2S3 (C2/m) -0.689, +173
Na2S2O3 (Pna21) -1.632, +174
Li3CuS2 (Ibam) -1.226, +177
Cu3Sn (P63/mmc) -0.059, +178
Cu3Sn (Cmcm) -0.059, +178
Cu3Sn (Pmmn) -0.059, +178
InAg3 (Pmmn) -0.073, +178
InAgSnS4 (Imma) -0.557, +178
Na4Sn3S8 (C2/c) -0.915, +185
Li3CuS2 (Ia-3) -1.218, +185
CuS (R-3m) -0.211, +188
InAg3 (Pm-3m) -0.063, +188
LiCu11 (C2/m) -0.001, +189
In10SnS14 (Pm) -0.696, +191
Li5InO4 (P2/m) -2.033, +191
In4SnS8 (R3m) -0.682, +192
In14Sn5S26 (Cm) -0.688, +192
Ag2S (Cmcm) -0.073, +193
Ag2S (P21/c) -0.073, +193
Ag2S (Cm) -0.073, +193
Ag2S (Cmc21) -0.073, +193
InO (I4/mmm) -1.543, +193
In4Ag15Sn (P4/mmm) -0.053, +196
In2SnS4 (Pnma) -0.682, +196
InAg6Sn (P-6m2) -0.047, +197
In3Ag12Sn (P4/mmm) -0.050, +198
InCu3 (P63/mmc) -0.053, +199
InCu3 (Pmmn) -0.051, +200
Cu9S8 (R3m) -0.175, +200
Li5InS4 (Pmmn) -1.356, +201
Na2S (Fm-3m) -1.278, +201
In2Ag9Sn (P4/mmm) -0.046, +201
Li5CuS3 (C2/c) -1.328, +201
In6S7 (P21/m) -0.693, +201
Ag3Sn (Pmmn) -0.033, +204
NaLiS (P4/nmm) -1.426, +204
Na3AgS2 (R-3c) -0.971, +205
Na2CuS2O8 (P-1) -1.716, +206
NaLiS (Pnma) -1.423, +208
In3Ag8 (C2/m) -0.066, +208
In10Sn6S21 (P1) -0.670, +208
Cu3Sn3S8 (R-3m) -0.451, +208
InS (Pnnm) -0.690, +212
InS (P21/c) -0.690, +212
LiAg8 (I4/mmm) -0.038, +214
LiCu3S3 (R-3) -0.451, +216
In3Cu8Ag (R3m) -0.036, +216
LiAg3S2 (Fd-3m) -0.429, +216
LiAgS (Fddd) -0.806, +218
Na2Sn2S5 (C2/c) -0.837, +221
In9Sn4S17 (Pbam) -0.659, +221
Li4SnS4 (Pnma) -1.249, +222
In2Cu2O5 (Pna21) -1.371, +224
In2Cu2O5 (P2/c) -1.371, +224
InS (P-6m2) -0.678, +224
LiCuO (I4/mmm) -1.355, +226
InS (R-3m) -0.675, +227
Li2S (Fm-3m) -1.555, +227
Li2SnS3 (Cc) -1.087, +228
Na2S2O7 (P-1) -1.817, +230
In3Cu7 (P-1) -0.072, +230
Li2SnS3 (C2/c) -1.084, +230
Cu4Sn7S16 (R3m) -0.483, +235
Cu4Sn7S16 (Cm) -0.483, +235
Li2SnS3 (Cmc21) -1.079, +236
Na3Ag4S4 (Pbam) -0.551, +236
Li3AgS2 (Ibam) -1.167, +236
Na2S (Pnma) -1.239, +239
Li5AgS3 (C2/c) -1.289, +240
Na4SnO4 (P-1) -1.770, +240
LiAg7 (Fm-3m) -0.042, +242
Li3AgS2 (Pmma) -1.161, +242
In3Ag7 (P-1) -0.059, +242
Na2Sn2S3 (P1) -0.890, +243
Na2S2O7 (C2/c) -1.803, +244
CuS (F-43m) -0.154, +245
In4Ag9 (P-43m) -0.064, +245
LiIn4Ag15 (P4/mmm) -0.068, +247
In4Cu9 (P-43m) -0.058, +251
LiCu8 (P-1) -0.001, +251
Li4SnS4 (P-421c) -1.219, +252
In2Ag5 (C2/c) -0.035, +252
InAgO2 (R-3m) -1.233, +252
InAgO2 (P63/mmc) -1.233, +252
In6Sn8S19 (P1) -0.620, +252
LiCu3O2 (Ibam) -0.945, +257
Li2Ag13 (P-1) -0.044, +259
LiIn3Ag12 (P4/mmm) -0.069, +262
Li4Sn3S8 (R-3m) -0.959, +262
In4SnS4 (Pa-3) -0.640, +266
Li2O (Fm-3m) -2.071, +268
InAg2 (Cmcm) -0.064, +271
Ag7S4 (Pnma) -0.017, +273
InCu2 (Fd-3m) -0.061, +274
Na2SnO2 (Pbcn) -1.629, +276
Li2Cu2S2O9 (P42/m) -1.615, +276
Li3CuO2 (Ibam) -1.683, +276
SnO (P4/nmm) -1.431, +277
In2Sn3S7 (P21/m) -0.591, +279
LiCu7 (P-1) -0.002, +282
Li2S2O7 (Pnma) -1.847, +282
NaS (P-62m) -1.024, +285
NaS (P63/mmc) -1.022, +287
Cu2O (Pn-3m) -0.535, +288
In9Ag17 (Cm) -0.059, +288
NaCuO (I4/mmm) -1.137, +292
InAg2 (P-62m) -0.042, +293
LiAg6 (R-3m) -0.022, +303
Li2CuO2 (Immm) -1.593, +304
Li2S2O7 (P-1) -1.823, +306
CuSn4S8 (F-43m) -0.472, +311
LiInAg6 (P-6m2) -0.092, +318
LiAg5 (Cmmm) -0.059, +320
NaAg4S4 (P-3m1) -0.235, +322
LiCu6 (R-3) -0.002, +323
LiCu2O2 (Pnma) -1.119, +323
LiCu2O2 (P42/nmc) -1.119, +323
SnS2 (P-3m1) -0.520, +328
SnS (Pnma) -0.545, +328
SnS2 (P63mc) -0.520, +328
Sn2S3 (Pnma) -0.529, +328
SnS2 (Fd-3m) -0.520, +328
In3Ag5 (P-1) -0.048, +329
Li2CuO2 (C2/m) -1.565, +332
NaSn4S8 (C2/m) -0.586, +336
Li2Cu2S3O12 (C2/c) -1.585, +339
Na6SnO5 (Cmcm) -1.676, +341
In7Cu10 (C2/m) -0.071, +343
Li2Cu2S3O12 (Pbcn) -1.578, +346
LiSn4S8 (R-3m) -0.610, +348
SnS (Cmcm) -0.523, +350
NaCu2O2 (Pnma) -1.000, +351
In3Cu3O8 (P21/c) -1.272, +354
Na5CuSO2 (P4/mmm) -1.294, +354
In4S3 (Pnnm) -0.562, +354
NaCu2O2 (P42/nmc) -0.992, +359
CuS2 (Pa-3) -0.171, +361
CuS2 (Pbca) -0.171, +361
In7Ag10 (C2/m) -0.052, +362
Li3Ag13 (Amm2) -0.061, +366
LiIn3Cu8 (R3m) -0.075, +366
CuS2 (Pnnm) -0.166, +366
Na2S3 (C2/c) -0.840, +367
Cu5Sn4 (P21/c) -0.047, +373
LiCu5 (C2/m) -0.004, +375
Cu5Sn4 (C2) -0.043, +378
Na4SnO3 (Cc) -1.574, +379
LiAg4 (I4/m) -0.075, +379
Cu6Sn5 (C2/c) -0.049, +382
In9Cu11 (P2/m) -0.064, +389
In9Cu11 (C2/m) -0.062, +390
Na5InO4 (Pbca) -1.605, +392
Na2S3 (Cmc21) -0.813, +393
Li3CuO3 (P42/mnm) -1.637, +395
SnSO4 (P-1) -1.541, +396
SnSO4 (P21/c) -1.541, +396
SnSO4 (Pnma) -1.541, +396
Na5InO4 (Pmmn) -1.601, +396
In2Ag3 (P-3m1) -0.005, +397
Li5Cu3O6 (P1) -1.470, +399
Na4Cu2O3 (I41/a) -1.225, +406
In9Ag11 (P2/m) -0.043, +409
In9Ag11 (C2/m) -0.043, +410
Cu4O3 (I41/amd) -0.646, +411
Na8SnO6 (P63cm) -1.609, +411
NaS2 (I-42d) -0.722, +417
LiCu4Sn (F-43m) -0.114, +423
Li4InAg15 (P4/mmm) -0.082, +423
Li8Cu5O10 (Cm) -1.439, +424
LiIn2Ag5 (Cm) -0.111, +425
SnSO5 (C2/c) -1.584, +428
Li3Cu13 (Amm2) 0.004, +430
LiInAg4 (Cmmm) -0.116, +430
CuSn (P63/mmc) -0.041, +433
Li3Cu2O4 (Cm) -1.418, +436
Li3Cu2O4 (C2/m) -1.418, +436
Li2Ag7 (P-62m) -0.063, +442
InCu (C2/m) -0.056, +446
InCu (P6/mmm) -0.054, +448
Li3Cu2O4 (C2) -1.404, +451
Na26In4O19 (Cc) -1.551, +453
LiCu4 (I4/m) 0.000, +454
Na3CuO2 (P42/mnm) -1.277, +456
LiInCu4 (F-43m) -0.089, +458
Na3CuO2 (Ibam) -1.270, +462
NaLiO (P4/nmm) -1.724, +463
Na3CuO2 (P21/c) -1.268, +464
Na2S5 (Pnma) -0.625, +465
Na3CuO2 (P41212) -1.265, +467
Sn2S3O12 (P21/c) -1.525, +469
CuSO4 (Pnma) -1.307, +472
LiAg3 (I4/mmm) -0.095, +474
Sn2S3O12 (R-3) -1.520, +474
LiAgO (I4/mmm) -1.104, +476
LiAg3 (P63/mmc) -0.089, +479
Li4Cu3O6 (Cm) -1.358, +480
LiAg3 (Pm-3m) -0.087, +481
Na2CuO2 (Cmc21) -1.232, +482
Li4Cu3O6 (C2/m) -1.350, +488
Cu2SO5 (C2/m) -1.153, +489
LiAg3Sn (Cmcm) -0.155, +490
CuSO4 (C2/c) -1.288, +490
Na5Cu3O6 (P21/c) -1.214, +494
LiInAg3 (P21/m) -0.161, +494
Na12Cu7O14 (Cm) -1.214, +495
Na2CuO2 (Immm) -1.219, +496
Na2Cu3O4 (Immm) -1.004, +497
Na8Cu5O10 (Cm) -1.207, +498
Ag2SO4 (Fddd) -1.025, +499
CuO (Cccm) -0.734, +500
CuO (C2/c) -0.733, +501
CuO (P42/mmc) -0.733, +501
CuSO4 (P-1) -1.277, +502
Na3Cu2O4 (P21/c) -1.197, +506
NaIn6Ag6 (Immm) -0.097, +507
SnS2O8 (Pbca) -1.518, +508
Na2CuO2 (P21/m) -1.204, +511
NaIn6Cu6 (Immm) -0.089, +515
Na3Cu2O4 (Cmcm) -1.187, +516
Li3Ag8 (C2/m) -0.100, +520
SnS2O6 (P21/c) -1.403, +525
NaS3 (P21/c) -0.528, +525
LiS2 (P21/c) -0.761, +529
LiIn6Cu6 (Immm) -0.108, +531
NaS3 (Pc) -0.521, +533
Na3InAg8 (R3m) -0.005, +534
AgS2 (Pa-3) 0.002, +534
Na3InO2 (Pnma) -1.364, +535
NaInAg3 (R-3m) -0.028, +537
AgS2 (Pnnm) 0.007, +539
LiIn3Ag4 (P-1) -0.120, +542
InCu6O8 (Fm-3m) -0.841, +542
Li3Ag7Sn2 (Fmmm) -0.179, +548
Li2Ag5 (C2/m) -0.102, +548
Na3Cu2O4 (C2/m) -1.154, +549
Na2In5Ag6 (Pm-3) -0.116, +550
NaCu5O6 (P2/m) -0.835, +550

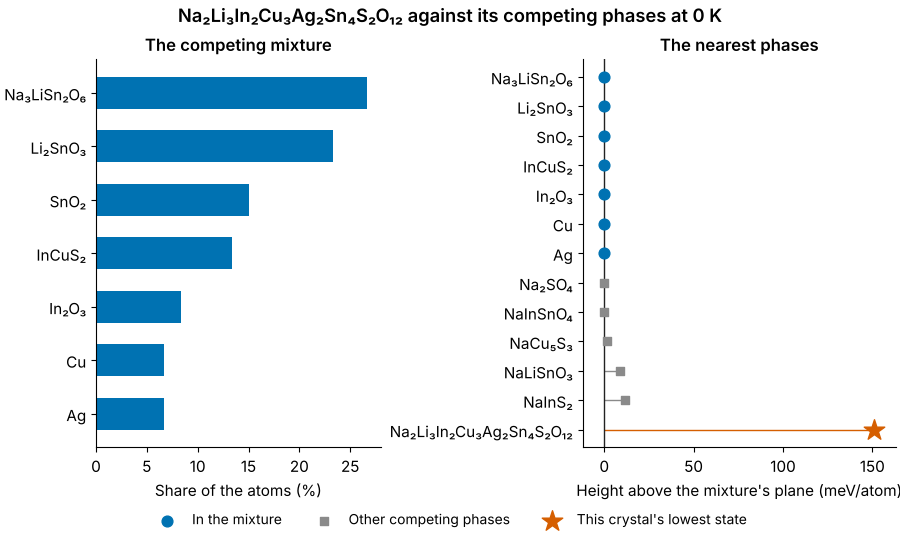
At 0 K the lowest state of Na2Li3In2Cu3Ag2Sn4S2O12 lies 151.1 meV/atom above the lowest mixture of the competing phases that were tried, which by shares of the atoms is 27% Na3LiSn2O6, 23% Li2SnO3, 15% SnO2, 13% InCuS2, 8.3% In2O3, 6.7% Cu and 6.7% Ag. On the right, the lowest form of each nearby phase is set against a plane through the mixture's energies. With fewer phases than elements that plane isn't unique, so the other phases' heights depend on its choice.

## The polymorphs against temperature

A polymorph is one ordered structure, or one framework with all its orderings, and states of nearly the same structure count as one. Its free energy is its static energy, with the free energy of its own orderings if it has any, plus harmonic vibrations, which for a framework are interpolated between those of up to three orderings. The symmetry copies of a framework's lowest ordering don't count as entropy in it, though some may remain where its symmetry wasn't found. Polymorphs don't mix: at each temperature the crystal takes the one of lowest free energy. The harmonic estimate flatters floppy frameworks, above all when hot, and knows nothing of melting. Orderings are worked out for only a few frameworks at most, so any other polymorph has no entropy of mixing, and its free energy is an upper bound.

The polymorphs in order of free energy at 300 K, with the space group (at a tolerance of its own, so it can differ from the other tables') and the volume in Å³/atom of the lowest state, and the energy in meV per atom above the products: static, and then the free energy at 100, 300, 600 and 900 K:
S1, P1, 15.71: +151.1; +149.2, +145.2, +140.0, +135.5
F1, P1, 14.03: +151.6; +150.2, +147.7, +144.5, +141.8 (orderings of one framework)
S15, P1, 15.81: +156.4; +154.3, +149.8, +143.7, +138.4
S3, P1, 14.07: +155.0; +153.7, +151.0, +147.8, +145.3
S4, P1, 14.06: +155.0; +153.7, +151.0, +147.8, +145.2
S5, P1, 14.08: +155.1; +153.8, +151.2, +148.1, +145.7
S8, P1, 14.02: +155.9; +154.5, +151.6, +148.1, +145.2
S7, P1, 14.04: +155.8; +154.6, +151.9, +148.8, +146.3
S10, P1, 14.04: +156.0; +154.8, +152.1, +148.9, +146.4
S22, P1, 15.81: +157.8; +156.2, +152.1, +146.9, +142.4
S9, P1, 14.03: +156.0; +154.8, +152.1, +149.0, +146.5
S14, P1, 14.02: +156.3; +155.1, +152.4, +149.3, +146.9
S17, P1, 14.08: +156.8; +155.4, +152.6, +149.2, +146.4
S25, P1, 14.13: +158.1; +156.4, +153.0, +148.7, +145.0
S46, P1, 15.84: +161.1; +159.1, +154.8, +149.2, +144.3
S89, P1, 15.50: +163.5; +161.0, +155.8, +148.7, +142.3
S68, P1, 15.69: +162.2; +160.3, +155.9, +150.2, +145.2
S94, P1, 15.69: +163.7; +161.5, +156.8, +150.4, +144.8
S127, P1, 15.22: +164.9; +162.4, +157.5, +150.8, +144.8

Would Na2Li3In2Cu3Ag2Sn4S2O12 split into other compounds? At each temperature in K, its lowest polymorph, that polymorph's free energy in meV per atom above the products', so that it splits where this is positive, and the reaction:
0 (static): S1, +151.1; 6 Na2Li3In2Cu3Ag2Sn4S2O12 → 3 In2O3 + 9 SnO2 + 6 InCuS2 + 7 Li2SnO3 + 12 Cu + 12 Ag + 4 Na3LiSn2O6
100: S1, +149.2; 3 Na2Li3In2Cu3Ag2Sn4S2O12 → 3 SnO2 + 3 NaInSnO4 + 3 InCuS2 + 4 Li2SnO3 + 6 Cu + 6 Ag + Na3LiSn2O6
200: S1, +147.2; 3 Na2Li3In2Cu3Ag2Sn4S2O12 → 3 SnO2 + 3 NaInSnO4 + 3 InCuS2 + 4 Li2SnO3 + 6 Cu + 6 Ag + Na3LiSn2O6
300: S1, +145.2; 3 Na2Li3In2Cu3Ag2Sn4S2O12 → 3 SnO2 + 3 NaInSnO4 + 3 InCuS2 + 4 Li2SnO3 + 6 Cu + 6 Ag + Na3LiSn2O6
450: S1, +142.4; 3 Na2Li3In2Cu3Ag2Sn4S2O12 → 3 SnO2 + 3 NaInSnO4 + 3 InCuS2 + 6 Cu + 6 Ag + Na3LiSn2O6 + 4 Li2SnO3
600: S1, +140.0; 12 Na2Li3In2Cu3Ag2Sn4S2O12 → 15 SnO2 + 15 NaInSnO4 + 2 InCuS2 + 7 NaInS2 + 24 Cu + 24 Ag + 2 NaCu5S3 + 18 Li2SnO3
750: S1, +137.8; 12 Na2Li3In2Cu3Ag2Sn4S2O12 → 15 SnO2 + 15 NaInSnO4 + 2 InCuS2 + 7 NaInS2 + 24 Cu + 24 Ag + 2 NaCu5S3 + 18 Li2SnO3
900: S1, +135.5; 12 Na2Li3In2Cu3Ag2Sn4S2O12 → 15 SnO2 + 15 NaInSnO4 + 2 InCuS2 + 7 NaInS2 + 24 Cu + 24 Ag + 2 NaCu5S3 + 18 Li2SnO3

In this potential, at 100, 200, 300 and 450 K Na2Li3In2Cu3Ag2Sn4S2O12 is unstable, and would split into Ag, Cu, InCuS2, Li2SnO3, Na3LiSn2O6, NaInSnO4 and SnO2; at 600, 750 and 900 K it is unstable, and would split into Ag, Cu, InCuS2, Li2SnO3, NaCu5S3, NaInS2, NaInSnO4 and SnO2. The products are the lowest mixture of the competing phases at each temperature, as ordered harmonic solids or ideal gases at 1 bar. There are no liquids, so a temperature at which a gas appears is rough. They form no solid solutions, which flatters a hot crystal. Nothing here says how fast it would split. In2O3 had over 1% of imaginary modes in a small supercell, which were counted as real, so the products' free energy is rough.

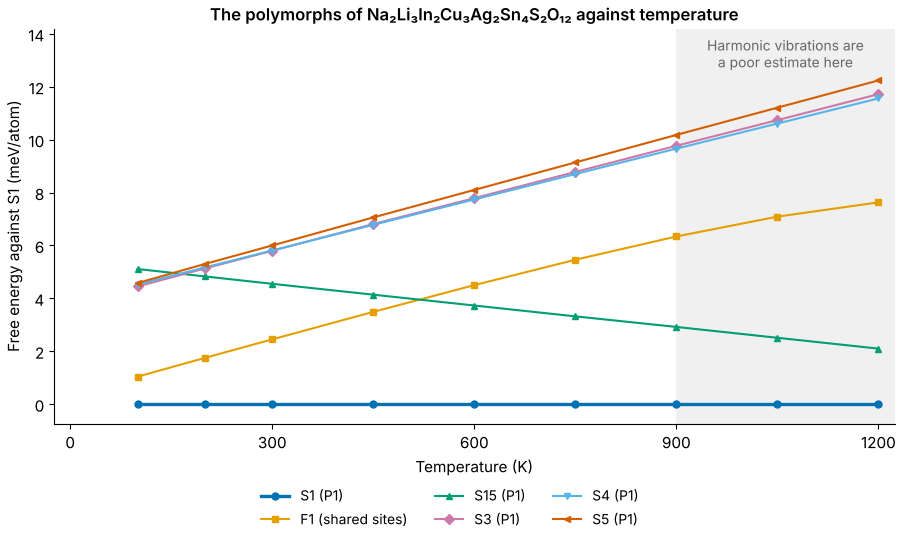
The free energies of the 6 polymorphs that come nearest to the lowest at some temperature up to 900 K, each with harmonic vibrations and any orderings of its own. The lowest is S1 from 100 to 900 K. The next is F1 at 300 K, 2.5 meV/atom higher, and S15 at 900 K, 2.9 meV/atom higher.

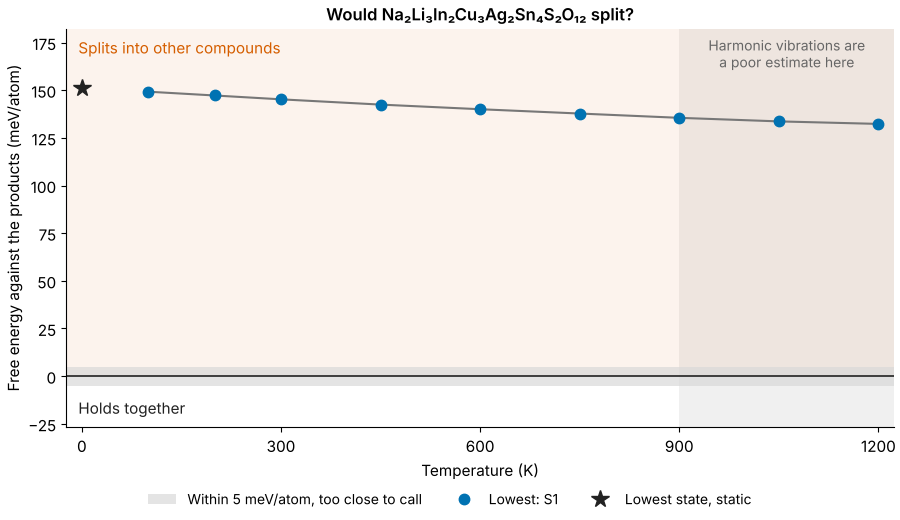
The free energy of the lowest polymorph against the lowest products at each temperature, in the learned potential with harmonic vibrations on both sides. It lies at +145.2 meV/atom at 300 K and +135.5 at 900 K. The products are Ag, Cu, InCuS2, Li2SnO3, Na3LiSn2O6, NaInSnO4 and SnO2 at 300 K, and Ag, Cu, InCuS2, Li2SnO3, NaCu5S3, NaInS2, NaInSnO4 and SnO2 at 900 K. By 1200 K they are Ag, Cu3Sn, InCuS2, Li2SnO3, NaCu5S3, NaInS2, NaInSnO4 and SnO2. They form no solid solutions, and nothing is allowed to melt.
